# Thermal conductivity of the lattice: Y12ZnSn4, polymorph F2

The DFT runs are in VASP (r²SCAN+rVV10).

Y12ZnSn4 is treated as an alloy, with no charges.

The phonons here are calculated in the learned interatomic potential that was used for the structure search.

Phonons carry heat in two ways. Each mode travels as a particle until it is scattered, which gives κ = Σ c·v·v·τ/V from its heat capacity c, group velocity v and lifetime τ. Where branches lie closer together than their widths, heat also passes between them like a wave. That second part, the coherence, comes from the terms of the Green–Kubo formula that join two different branches at one wave vector, each weighted by a Lorentzian of their difference in frequency with the sum of their widths. It is negligible in simple crystals, but its share grows with temperature, and it can dominate in large or soft cells. Both need the modes' widths, and so the cubic part of the energy.

Polymorph F2's values are those of ordering F2-3 (Cm, 34 atoms) alone. It stands for 100% of the weight at 300 K, which is its own and that of any other orderings that weren't calculated and are assigned to it. It is periodic, so disorder among the sites isn't included. In DFT F2-1 relaxes to the same structure as F2-3, so their shares are added. In DFT F2-2 relaxes to the same structure as F2-3, so their shares are added.

## Polymorph F2

The structure (34 atoms in the primitive cell) is at rest in the potential, and its harmonic constants come from a supercell of 1462 atoms.

### How anharmonic it is

Six supercells were drawn at each temperature from the harmonic phonons' own distribution of displacements, with zero-point motion and without modes under 0.3 THz. The measure is the rms of the force that the harmonic constants miss, over the rms of the whole force. The test's supercell is smaller than the phonons', and has harmonic constants of its own. Perturbation theory is taken here to be rough where that passes 0.4.

| T (K) | All atoms | Zn | Y | Sn |
| --- | --- | --- | --- | --- |
| 100 | 0.256 | 0.586 | 0.241 | 0.136 |
| 300 | 0.638 | 0.944 | 0.595 | 0.213 |
| 600 | 0.881 | 0.985 | 0.857 | 0.290 |

### Third-order force constants

Each atom of the primitive cell was moved by ±0.03 Å along each axis, together with each atom within 6.40 Å of it, in a supercell of 102 atoms. That took 50,760 supercells. From the force F on a third atom, Φ = −[F(+,+) − F(+,−) − F(−,+) + F(−,−)]/(4h²), where h is the step. The constants were kept for the 30,112 ordered sets of three atoms, the first in the primitive cell, that all lie within that range of one another. They should not depend on the order of the three, and averaging over the orders changed them by 4.09%. They should also sum to zero over any one atom, since moving the whole crystal costs nothing. The cut-off breaks that rule slightly, and restoring it changed them by 2.81%.

### Widths

A mode decays into two others, or merges with one, at a rate given by the golden rule, and its width is that rate over 2π. The sum runs over a mesh of 150 wave vectors, of which 48 are distinct, with tetrahedra for the conservation of energy. Natural isotopes add a width that doesn't depend on temperature. Widths here are full widths in THz, and a lifetime is τ = 1/(2π × width). These are the optical modes at Γ. The rule fails for a mode that is wider than its frequency, and overstates the isotopes' width in a flat branch.

| Mode | THz | Width at 100 K | 300 K | 600 K | From isotopes | Lifetime at 300 K (ps) |
| --- | --- | --- | --- | --- | --- | --- |
| 4 | 0.59 | overdamped | overdamped | overdamped | 0.0003 | overdamped |
| 5 | 0.74 | overdamped | overdamped | overdamped | 0.0001 | overdamped |
| 6 | 0.82 | 0.6791 | overdamped | overdamped | 0.0000 | overdamped |
| 7 | 1.41 | 0.0603 | 0.1854 | 0.3718 | 0.0000 | 0.858 |
| 8 | 1.71 | 0.0648 | 0.2004 | 0.4022 | 0.0001 | 0.794 |
| 9 | 1.71 | 0.2580 | 0.7784 | 1.5579 | 0.0001 | 0.204 |
| 10 | 1.86 | 0.0341 | 0.1062 | 0.2132 | 0.0004 | 1.49 |
| 11 | 1.92 | 0.2520 | 0.7625 | 1.5263 | 0.0001 | 0.209 |
| 12 | 1.95 | 0.0559 | 0.1728 | 0.3467 | 0.0002 | 0.920 |
| 13 | 1.98 | 0.1990 | 0.6038 | 1.2091 | 0.0002 | 0.263 |
| 14 | 1.99 | 0.2518 | 0.7603 | 1.5217 | 0.0003 | 0.209 |
| 15 | 2.03 | 0.0416 | 0.1293 | 0.2597 | 0.0001 | 1.23 |
| 16 | 2.09 | 0.1647 | 0.4975 | 0.9958 | 0.0003 | 0.320 |
| 17 | 2.10 | 0.0552 | 0.1704 | 0.3419 | 0.0004 | 0.932 |
| 18 | 2.17 | 0.0305 | 0.0968 | 0.1948 | 0.0007 | 1.63 |
| 19 | 2.20 | 0.0318 | 0.0999 | 0.2007 | 0.0002 | 1.59 |
| 20 | 2.31 | 0.1354 | 0.4090 | 0.8186 | 0.0001 | 0.389 |
| 21 | 2.34 | 0.0369 | 0.1149 | 0.2306 | 0.0003 | 1.38 |
| 22 | 2.39 | 0.2027 | 0.6134 | 1.2279 | 0.0002 | 0.259 |
| 23 | 2.42 | 0.0305 | 0.0953 | 0.1915 | 0.0002 | 1.67 |
| 24 | 2.45 | 0.2370 | 0.7136 | 1.4279 | 0.0004 | 0.223 |
| 25 | 2.49 | 0.0398 | 0.1236 | 0.2481 | 0.0004 | 1.28 |
| 26 | 2.52 | 0.0326 | 0.1022 | 0.2053 | 0.0005 | 1.55 |
| 27 | 2.55 | 0.0227 | 0.0718 | 0.1443 | 0.0005 | 2.20 |
| 28 | 2.56 | 0.0686 | 0.2094 | 0.4195 | 0.0003 | 0.759 |
| 29 | 2.63 | 0.0474 | 0.1449 | 0.2905 | 0.0005 | 1.09 |
| 30 | 2.64 | 0.0235 | 0.0739 | 0.1485 | 0.0007 | 2.13 |
| 31 | 2.69 | 0.0623 | 0.1900 | 0.3807 | 0.0006 | 0.835 |
| 32 | 2.74 | 0.4019 | 1.2125 | 2.4265 | 0.0003 | 0.131 |
| 33 | 2.78 | 0.0653 | 0.1988 | 0.3983 | 0.0008 | 0.797 |
| 34 | 2.81 | 0.0865 | 0.2611 | 0.5227 | 0.0009 | 0.607 |
| 35 | 2.83 | 0.0228 | 0.0718 | 0.1444 | 0.0005 | 2.20 |
| 36 | 2.84 | 0.1798 | 0.5455 | 1.0923 | 0.0002 | 0.292 |
| 37 | 2.87 | 0.0367 | 0.1137 | 0.2282 | 0.0006 | 1.39 |
| 38 | 2.90 | 0.2099 | 0.6336 | 1.2680 | 0.0004 | 0.251 |
| 39 | 2.91 | 0.4175 | 1.2585 | 2.5183 | 0.0001 | 0.126 |
| 40 | 2.96 | 0.0461 | 0.1424 | 0.2857 | 0.0001 | 1.12 |
| 41 | 3.01 | 0.0900 | 0.2722 | 0.5449 | 0.0003 | 0.584 |
| 42 | 3.09 | 0.0191 | 0.0587 | 0.1178 | 0.0004 | 2.69 |
| 43 | 3.12 | 0.2933 | 0.8819 | 1.7642 | 0.0001 | 0.180 |
| 44 | 3.18 | 0.1245 | 0.3762 | 0.7530 | 0.0008 | 0.422 |
| 45 | 3.19 | 0.2917 | 0.8750 | 1.7501 | 0.0004 | 0.182 |
| 46 | 3.23 | 0.0460 | 0.1405 | 0.2816 | 0.0005 | 1.13 |
| 47 | 3.25 | 0.0485 | 0.1472 | 0.2949 | 0.0005 | 1.08 |
| 48 | 3.26 | 0.4757 | 1.4293 | 2.8590 | 0.0005 | 0.111 |
| 49 | 3.29 | 0.0663 | 0.2008 | 0.4020 | 0.0006 | 0.790 |
| 50 | 3.33 | 0.2075 | 0.6212 | 1.2422 | 0.0004 | 0.256 |
| 51 | 3.34 | 0.0240 | 0.0735 | 0.1474 | 0.0002 | 2.16 |
| 52 | 3.39 | 0.0471 | 0.1428 | 0.2858 | 0.0003 | 1.11 |
| 53 | 3.39 | 0.4540 | 1.3591 | 2.7178 | 0.0002 | 0.117 |
| 54 | 3.53 | 0.0502 | 0.1514 | 0.3031 | 0.0003 | 1.05 |
| 55 | 3.56 | 0.0448 | 0.1345 | 0.2691 | 0.0002 | 1.18 |
| 56 | 3.58 | 0.1364 | 0.4062 | 0.8119 | 0.0001 | 0.392 |
| 57 | 3.60 | 0.0821 | 0.2474 | 0.4951 | 0.0005 | 0.642 |
| 58 | 3.62 | 0.0542 | 0.1620 | 0.3239 | 0.0001 | 0.982 |
| 59 | 3.67 | 0.0297 | 0.0894 | 0.1789 | 0.0003 | 1.77 |
| 60 | 3.72 | 0.0680 | 0.2020 | 0.4036 | 0.0003 | 0.787 |
| 61 | 3.72 | 0.0603 | 0.1795 | 0.3588 | 0.0003 | 0.885 |
| 62 | 3.75 | 0.0320 | 0.0960 | 0.1920 | 0.0003 | 1.65 |
| 63 | 3.77 | 0.2255 | 0.6672 | 1.3325 | 0.0001 | 0.239 |
| 64 | 3.83 | 0.0460 | 0.1382 | 0.2764 | 0.0003 | 1.15 |
| 65 | 3.85 | 0.1040 | 0.3094 | 0.6183 | 0.0008 | 0.513 |
| 66 | 3.91 | 0.0668 | 0.1983 | 0.3962 | 0.0005 | 0.801 |
| 67 | 3.97 | 0.0531 | 0.1582 | 0.3162 | 0.0009 | 1.00 |
| 68 | 4.03 | 0.0806 | 0.2391 | 0.4777 | 0.0006 | 0.664 |
| 69 | 4.05 | 0.0316 | 0.0944 | 0.1888 | 0.0005 | 1.68 |
| 70 | 4.08 | 0.0259 | 0.0755 | 0.1506 | 0.0019 | 2.06 |
| 71 | 4.16 | 0.0390 | 0.1140 | 0.2274 | 0.0009 | 1.39 |
| 72 | 4.20 | 0.0391 | 0.1143 | 0.2281 | 0.0006 | 1.38 |
| 73 | 4.21 | 0.0402 | 0.1182 | 0.2359 | 0.0018 | 1.33 |
| 74 | 4.28 | 0.0534 | 0.1558 | 0.3108 | 0.0007 | 1.02 |
| 75 | 4.32 | 0.0507 | 0.1470 | 0.2930 | 0.0023 | 1.07 |
| 76 | 4.34 | 0.0317 | 0.0910 | 0.1813 | 0.0023 | 1.70 |
| 77 | 4.35 | 0.0443 | 0.1284 | 0.2558 | 0.0012 | 1.23 |
| 78 | 4.35 | 0.0476 | 0.1384 | 0.2760 | 0.0019 | 1.13 |
| 79 | 4.41 | 0.0610 | 0.1780 | 0.3551 | 0.0007 | 0.891 |
| 80 | 4.45 | 0.0472 | 0.1375 | 0.2742 | 0.0003 | 1.16 |
| 81 | 4.53 | 0.0399 | 0.1138 | 0.2264 | 0.0011 | 1.39 |
| 82 | 4.63 | 0.0478 | 0.1366 | 0.2718 | 0.0005 | 1.16 |
| 83 | 4.70 | 0.0375 | 0.1078 | 0.2146 | 0.0001 | 1.48 |
| 84 | 4.72 | 0.0306 | 0.0875 | 0.1742 | 0.0000 | 1.82 |
| 85 | 4.80 | 0.0733 | 0.2157 | 0.4305 | 0.0000 | 0.738 |
| 86 | 4.83 | 0.0688 | 0.2019 | 0.4030 | 0.0000 | 0.788 |
| 87 | 4.90 | 0.0548 | 0.1559 | 0.3101 | 0.0001 | 1.02 |
| 88 | 4.91 | 0.0430 | 0.1249 | 0.2491 | 0.0007 | 1.27 |
| 89 | 4.92 | 0.0452 | 0.1295 | 0.2579 | 0.0003 | 1.23 |
| 90 | 5.03 | 0.0270 | 0.0766 | 0.1523 | 0.0011 | 2.05 |
| 91 | 5.08 | 0.0336 | 0.0956 | 0.1902 | 0.0009 | 1.65 |
| 92 | 5.20 | 0.0343 | 0.0976 | 0.1942 | 0.0002 | 1.63 |
| 93 | 5.26 | 0.0637 | 0.1795 | 0.3568 | 0.0004 | 0.885 |
| 94 | 5.28 | 0.0477 | 0.1347 | 0.2678 | 0.0007 | 1.18 |
| 95 | 5.44 | 0.0666 | 0.1884 | 0.3745 | 0.0972 | 0.557 |
| 96 | 5.46 | 0.0466 | 0.1311 | 0.2605 | 0.0045 | 1.17 |
| 97 | 5.49 | 0.0622 | 0.1772 | 0.3527 | 0.0163 | 0.822 |
| 98 | 5.51 | 0.0470 | 0.1316 | 0.2613 | 0.0064 | 1.15 |
| 99 | 5.67 | 0.0487 | 0.1341 | 0.2659 | 0.0006 | 1.18 |
| 100 | 5.70 | 0.0371 | 0.1018 | 0.2019 | 0.0951 | 0.808 |
| 101 | 5.72 | 0.0380 | 0.1060 | 0.2104 | 0.0751 | 0.879 |
| 102 | 5.73 | 0.0466 | 0.1322 | 0.2630 | 0.1155 | 0.642 |

Over the whole mesh at 300 K, with the branches numbered by frequency and the means weighted by heat capacity:

| Branch | Mean THz | Heat capacity (kJ/(m³ K)) | Mean speed (km/s) | Mean width (THz) | Particle conductivity (mW/(m K)) |
| --- | --- | --- | --- | --- | --- |
| 1 | 0.32 | 10.2 | 1.393 | overdamped | 0.3 |
| 2 | 0.52 | 14.1 | 0.418 | overdamped | 3.1 |
| 3 | 0.96 | 14.0 | 1.097 | overdamped | 8.0 |
| 4 | 1.07 | 14.1 | 1.201 | overdamped | 0.9 |
| 5 | 1.22 | 14.1 | 0.991 | overdamped | 1.0 |
| 6 | 1.35 | 14.1 | 0.908 | 1.2681 | 1.9 |
| 7 | 1.49 | 14.1 | 0.630 | 0.9731 | 0.7 |
| 8 | 1.60 | 14.1 | 0.589 | 0.7555 | 0.8 |
| 9 | 1.67 | 14.1 | 0.492 | 0.6696 | 0.5 |
| 10 | 1.74 | 14.1 | 0.532 | 0.6363 | 0.6 |
| 11 | 1.81 | 14.1 | 0.414 | 0.5120 | 0.3 |
| 12 | 1.87 | 14.1 | 0.481 | 0.4281 | 0.9 |
| 13 | 1.93 | 14.1 | 0.474 | 0.3943 | 0.8 |
| 14 | 1.98 | 14.1 | 0.350 | 0.4075 | 0.4 |
| 15 | 2.03 | 14.0 | 0.317 | 0.3513 | 0.3 |
| 16 | 2.08 | 14.0 | 0.299 | 0.3045 | 0.4 |
| 17 | 2.12 | 14.0 | 0.266 | 0.3003 | 0.3 |
| 18 | 2.16 | 14.0 | 0.308 | 0.2852 | 0.4 |
| 19 | 2.19 | 14.0 | 0.323 | 0.2740 | 0.4 |
| 20 | 2.24 | 14.0 | 0.409 | 0.2607 | 0.8 |
| 21 | 2.28 | 14.0 | 0.349 | 0.2931 | 0.5 |
| 22 | 2.33 | 14.0 | 0.294 | 0.3444 | 0.3 |
| 23 | 2.39 | 14.0 | 0.356 | 0.3236 | 0.5 |
| 24 | 2.43 | 14.0 | 0.298 | 0.3348 | 0.4 |
| 25 | 2.47 | 14.0 | 0.314 | 0.2688 | 0.3 |
| 26 | 2.50 | 14.0 | 0.332 | 0.3105 | 0.4 |
| 27 | 2.54 | 14.0 | 0.302 | 0.2963 | 0.4 |
| 28 | 2.58 | 14.0 | 0.284 | 0.3034 | 0.3 |
| 29 | 2.61 | 14.0 | 0.293 | 0.3117 | 0.4 |
| 30 | 2.66 | 14.0 | 0.356 | 0.3031 | 0.5 |
| 31 | 2.70 | 14.0 | 0.312 | 0.3727 | 0.4 |
| 32 | 2.73 | 13.9 | 0.246 | 0.3177 | 0.2 |
| 33 | 2.77 | 13.9 | 0.264 | 0.3311 | 0.3 |
| 34 | 2.81 | 13.9 | 0.261 | 0.4145 | 0.2 |
| 35 | 2.85 | 13.9 | 0.266 | 0.3352 | 0.3 |
| 36 | 2.89 | 13.9 | 0.290 | 0.3807 | 0.3 |
| 37 | 2.94 | 13.9 | 0.262 | 0.3761 | 0.2 |
| 38 | 2.97 | 13.9 | 0.220 | 0.4999 | 0.2 |
| 39 | 3.00 | 13.9 | 0.228 | 0.5435 | 0.2 |
| 40 | 3.03 | 13.9 | 0.254 | 0.4056 | 0.3 |
| 41 | 3.06 | 13.9 | 0.258 | 0.3277 | 0.5 |
| 42 | 3.10 | 13.9 | 0.245 | 0.3514 | 0.3 |
| 43 | 3.13 | 13.9 | 0.215 | 0.3141 | 0.2 |
| 44 | 3.16 | 13.9 | 0.203 | 0.3572 | 0.1 |
| 45 | 3.18 | 13.9 | 0.226 | 0.4149 | 0.2 |
| 46 | 3.21 | 13.9 | 0.225 | 0.5279 | 0.1 |
| 47 | 3.24 | 13.9 | 0.230 | 0.5706 | 0.1 |
| 48 | 3.26 | 13.9 | 0.254 | 0.4883 | 0.2 |
| 49 | 3.29 | 13.8 | 0.280 | 0.4361 | 0.3 |
| 50 | 3.32 | 13.8 | 0.278 | 0.4676 | 0.3 |
| 51 | 3.36 | 13.8 | 0.317 | 0.5115 | 0.2 |
| 52 | 3.39 | 13.8 | 0.275 | 0.4619 | 0.2 |
| 53 | 3.42 | 13.8 | 0.273 | 0.8380 | 0.2 |
| 54 | 3.45 | 13.8 | 0.309 | 0.4198 | 0.4 |
| 55 | 3.49 | 13.8 | 0.248 | 0.4194 | 0.2 |
| 56 | 3.53 | 13.8 | 0.322 | 0.3758 | 0.3 |
| 57 | 3.56 | 13.8 | 0.314 | 0.2673 | 0.5 |
| 58 | 3.59 | 13.8 | 0.274 | 0.2672 | 0.4 |
| 59 | 3.62 | 13.8 | 0.256 | 0.2230 | 0.3 |
| 60 | 3.65 | 13.8 | 0.261 | 0.2082 | 0.3 |
| 61 | 3.68 | 13.8 | 0.271 | 0.1948 | 0.4 |
| 62 | 3.72 | 13.8 | 0.345 | 0.1901 | 0.6 |
| 63 | 3.76 | 13.7 | 0.327 | 0.2065 | 0.5 |
| 64 | 3.80 | 13.7 | 0.336 | 0.1753 | 0.6 |
| 65 | 3.85 | 13.7 | 0.273 | 0.1938 | 0.4 |
| 66 | 3.88 | 13.7 | 0.304 | 0.1688 | 0.5 |
| 67 | 3.92 | 13.7 | 0.263 | 0.1628 | 0.5 |
| 68 | 3.95 | 13.7 | 0.309 | 0.1455 | 0.7 |
| 69 | 3.99 | 13.7 | 0.308 | 0.1692 | 0.5 |
| 70 | 4.04 | 13.7 | 0.316 | 0.1432 | 0.6 |
| 71 | 4.07 | 13.7 | 0.321 | 0.1387 | 0.7 |
| 72 | 4.12 | 13.7 | 0.318 | 0.1487 | 0.7 |
| 73 | 4.16 | 13.7 | 0.347 | 0.1484 | 0.8 |
| 74 | 4.21 | 13.6 | 0.339 | 0.1503 | 0.8 |
| 75 | 4.25 | 13.6 | 0.396 | 0.1344 | 1.1 |
| 76 | 4.30 | 13.6 | 0.301 | 0.1358 | 0.7 |
| 77 | 4.33 | 13.6 | 0.313 | 0.1414 | 0.7 |
| 78 | 4.37 | 13.6 | 0.321 | 0.1474 | 0.7 |
| 79 | 4.41 | 13.6 | 0.339 | 0.1457 | 0.8 |
| 80 | 4.45 | 13.6 | 0.378 | 0.1338 | 1.0 |
| 81 | 4.49 | 13.6 | 0.362 | 0.1318 | 1.0 |
| 82 | 4.59 | 13.5 | 0.481 | 0.1196 | 1.7 |
| 83 | 4.72 | 13.5 | 0.224 | 0.1343 | 0.4 |
| 84 | 4.75 | 13.5 | 0.214 | 0.1384 | 0.3 |
| 85 | 4.89 | 13.5 | 0.337 | 0.1284 | 0.9 |
| 86 | 4.92 | 13.5 | 0.275 | 0.1297 | 0.5 |
| 87 | 4.96 | 13.4 | 0.255 | 0.1306 | 0.4 |
| 88 | 5.00 | 13.4 | 0.301 | 0.1250 | 0.6 |
| 89 | 5.05 | 13.4 | 0.305 | 0.1256 | 0.7 |
| 90 | 5.09 | 13.4 | 0.219 | 0.1222 | 0.4 |
| 91 | 5.14 | 13.4 | 0.207 | 0.1250 | 0.3 |
| 92 | 5.18 | 13.4 | 0.209 | 0.1399 | 0.3 |
| 93 | 5.24 | 13.4 | 0.202 | 0.1434 | 0.3 |
| 94 | 5.33 | 13.3 | 0.354 | 0.1467 | 0.9 |
| 95 | 5.43 | 13.3 | 0.096 | 0.2303 | 0.1 |
| 96 | 5.46 | 13.3 | 0.049 | 0.2792 | 0.0 |
| 97 | 5.50 | 13.3 | 0.186 | 0.1391 | 0.3 |
| 98 | 5.53 | 13.3 | 0.226 | 0.1175 | 0.4 |
| 99 | 5.59 | 13.3 | 0.299 | 0.1229 | 0.7 |
| 100 | 5.64 | 13.2 | 0.224 | 0.1251 | 0.3 |
| 101 | 5.70 | 13.2 | 0.051 | 0.3875 | 0.0 |
| 102 | 5.72 | 13.2 | 0.037 | 0.6325 | 0.0 |

The heat capacity comes to 1.40 MJ/(m³ K), and the last column to 0.0586 W/(m K). The mean mode moves at 0.34 km/s. Weighted by the particle conductivity, the median speed is 0.58 km/s, the median lifetime 1.2 ps and the median mean free path 0.56 nm.

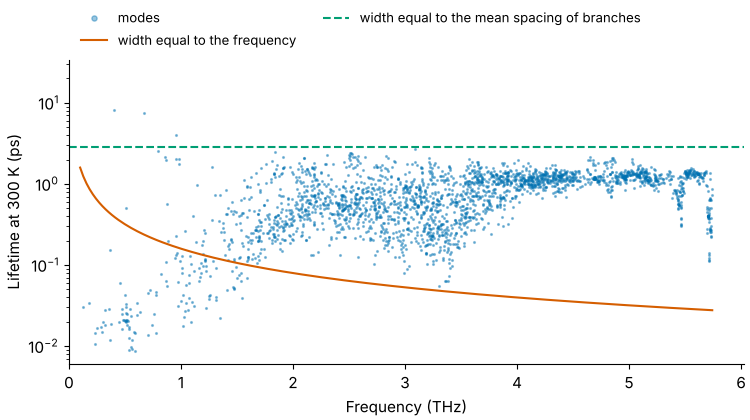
The lifetimes at 300 K of 2,500 modes of F2, picked at random from the mesh's distinct wave vectors. Modes below the dashed line overlap their neighbours, as do some above it where branches crowd. Below the solid line a mode would hardly oscillate, and 119 of those drawn lie there.

### The conductivity

Conductivities are in W/(m K). x, y and z are the Cartesian axes in which the conventional cell's unit vectors are a = (1.000, 0.000, 0.000), b = (0.000, −1.000, 0.000), c = (−0.707, 0.000, −0.707).

| T (K) | xx | yy | zz | yz | xz | xy | Mean as particles | Mean between branches | Mean in total | Width ÷ frequency, capped at 100%, mean by heat capacity |
| --- | --- | --- | --- | --- | --- | --- | --- | --- | --- | --- |
| 50 | 0.406 | 0.354 | 0.365 | 0.000 | −0.013 | 0.000 | 0.211 | 0.164 | 0.375 | 7.9% |
| 100 | 0.409 | 0.451 | 0.396 | 0.000 | 0.003 | 0.000 | 0.149 | 0.270 | 0.419 | 8.0% |
| 150 | 0.392 | 0.448 | 0.385 | 0.000 | 0.005 | 0.000 | 0.109 | 0.299 | 0.408 | 9.6% |
| 200 | 0.373 | 0.432 | 0.369 | 0.000 | 0.005 | 0.000 | 0.085 | 0.306 | 0.391 | 11.4% |
| 300 | 0.341 | 0.398 | 0.339 | 0.000 | 0.005 | 0.000 | 0.059 | 0.301 | 0.360 | 14.8% |
| 400 | 0.317 | 0.370 | 0.316 | 0.000 | 0.004 | 0.000 | 0.044 | 0.290 | 0.334 | 18.0% |
| 500 | 0.298 | 0.348 | 0.296 | 0.000 | 0.003 | 0.000 | 0.036 | 0.278 | 0.314 | 21.1% |
| 600 | 0.281 | 0.329 | 0.280 | 0.000 | 0.003 | 0.000 | 0.030 | 0.267 | 0.297 | 24.1% |
| 750 | 0.261 | 0.305 | 0.260 | 0.000 | 0.003 | 0.000 | 0.024 | 0.251 | 0.275 | 28.3% |
| 900 | 0.244 | 0.286 | 0.243 | 0.000 | 0.002 | 0.000 | 0.020 | 0.238 | 0.258 | 32.2% |

At 300 K the principal values are 0.336, 0.345 and 0.398, and the terms between branches give 84% of the mean. From 300 to 600 K the mean goes as T to the power −0.28, where particles with a classical heat capacity would give −1. The value at 50 K hangs on few modes, and is the least sure.

With the heat capacity C, the mean conductivity gives the diffusivity κ/C, which sets how fast a change of temperature spreads, and the effusivity √(κC), which sets how much heat a surface takes up.

| T (K) | κ (W/(m K)) | C (MJ/(m³ K)) | Diffusivity (mm²/s) | Effusivity (W √s/(m² K)) |
| --- | --- | --- | --- | --- |
| 100 | 0.419 | 1.14 | 0.367 | 690 |
| 300 | 0.360 | 1.40 | 0.257 | 710 |
| 600 | 0.297 | 1.43 | 0.207 | 650 |

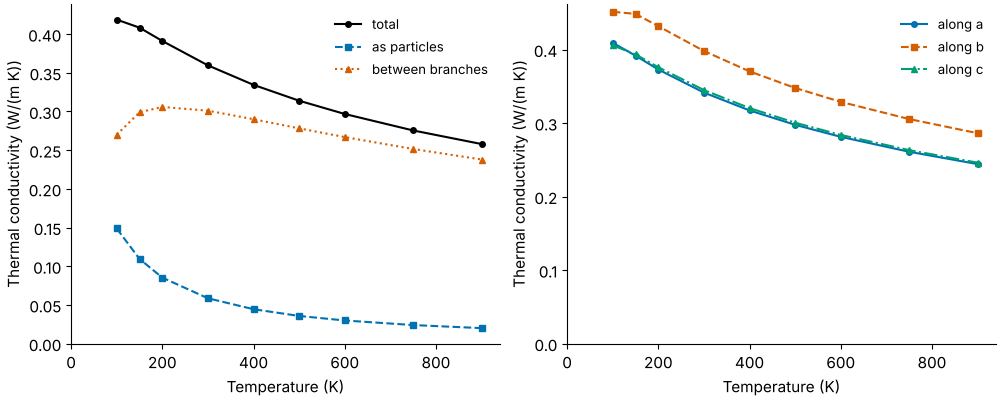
The lattice's thermal conductivity of F2, from the first run (on a mesh, with Lorentzian lines), as the mean over directions with its two parts (left), and in total along the conventional cell's axes (right).

### Which phonons carry it

| Frequency (THz) | Particle conductivity at 300 K (mW/(m K)) |
| --- | --- |
| 0.00 to 0.29 | 0.2 |
| 0.29 to 0.57 | 4.5 |
| 0.57 to 0.86 | 4.4 |
| 0.86 to 1.15 | 4.0 |
| 1.15 to 1.44 | 2.0 |
| 1.44 to 1.72 | 2.2 |
| 1.72 to 2.01 | 2.7 |
| 2.01 to 2.30 | 2.9 |
| 2.30 to 2.58 | 2.8 |
| 2.58 to 2.87 | 2.4 |
| 2.87 to 3.16 | 2.2 |
| 3.16 to 3.45 | 2.1 |
| 3.45 to 3.73 | 3.2 |
| 3.73 to 4.02 | 4.0 |
| 4.02 to 4.31 | 5.4 |
| 4.31 to 4.59 | 4.8 |
| 4.59 to 4.88 | 2.2 |
| 4.88 to 5.17 | 3.3 |
| 5.17 to 5.46 | 1.5 |
| 5.46 to 5.74 | 1.8 |

| Mean free path up to (nm) | Share of the particle conductivity |
| --- | --- |
| 0.030 | 0.2% |
| 0.060 | 1.1% |
| 0.12 | 4.9% |
| 0.24 | 16.2% |
| 0.48 | 42.6% |
| 0.96 | 72.0% |
| 1.9 | 81.5% |
| 3.9 | 84.7% |
| 7.7 | 87.2% |
| 15 | 91.0% |

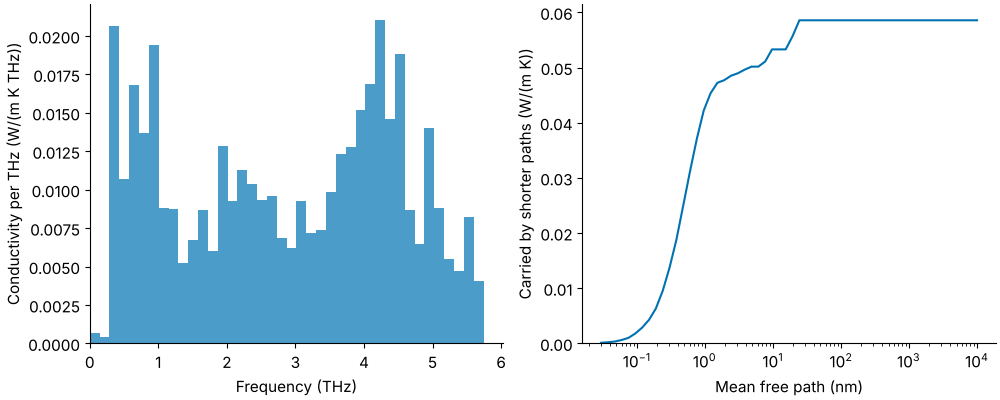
Which phonons of F2 carry the particle part of the conductivity at 300 K, by frequency (left) and accumulated over mean free path (right). Half of it comes from under 3.0 THz, and half from paths shorter than 0.56 nm.

Walls a distance L apart add a rate of about v/L to each mode. This is the mean conductivity with them, taking the terms between branches as unchanged, beside that of an isotopically pure crystal.

| T (K) | Large crystal | L = 10 nm | L = 30 nm | L = 100 nm | L = 1,000 nm | No isotopes |
| --- | --- | --- | --- | --- | --- | --- |
| 100 | 0.419 | 0.379 | 0.396 | 0.408 | 0.417 | 0.420 |
| 300 | 0.360 | 0.352 | 0.356 | 0.358 | 0.359 | 0.360 |
| 600 | 0.297 | 0.294 | 0.296 | 0.296 | 0.297 | 0.297 |

### Convergence

At 300 K, as means over directions in W/(m K):

| Run | Wave vectors | Range of the constants (Å) | As particles | Between branches | Total |
| --- | --- | --- | --- | --- | --- |
| Main | 150 | 6.40 | 0.059 | 0.301 | 0.360 |
| Coarser mesh | 48 | 6.40 | 0.066 | 0.310 | 0.376 |
| Coarser mesh and shorter range | 48 | 5.24 | 0.072 | 0.311 | 0.383 |

The potential was tested against r²SCAN+rVV10 in a cell of 34 atoms of F2, at rest and with every atom moved at random by about 0.06 Å along each axis, one way and then the opposite way. The part of the forces that changes sign is harmonic, and the part that keeps its sign is anharmonic.

| Part | DFT's rms force (eV/Å) | The potential's over DFT's, by least squares | Rms miss |
| --- | --- | --- | --- |
| Harmonic | 0.3141 | 1.00 | 6% |
| Anharmonic | 0.0378 | 0.99 | 14% |

The runs' differences give an error bar on the mean at 300 K. Where the finer mesh gives more, what a mesh misses is taken to go as its spacing. The particle part goes as the harmonic constants to the power 3.5, over the square of the cubic ones, and the coherence roughly as the root of the harmonic ones. Scaling each set to match DFT's forces gives the last two rows.

| Source | Arithmetic | Change (W/(m K)) |
| --- | --- | --- |
| Mesh | 0.376 − 0.360 | 0.016 |
| Range of the constants | 0.383 − 0.376 | 0.007 |
| The potential against DFT, in the particle part | 0.059 × (0.99²/1.00^3.5 − 1) | −0.001 |
| The potential against DFT, in the coherence | 0.301 × (1/√1.00 − 1) | 0.000 |

The root of the sum of their squares is 0.017 W/(m K).

A finite mesh misses the longest sound waves, and relaxation times treat collisions that keep the crystal momentum as if they resisted the flow. Both tend to make the value too low, and leaving out four-phonon scattering and defects makes it too high.

## The polymorph's values

At 300 K the mean is 0.360 ± 0.017 W/(m K). That bar is the mean's alone, and covers the mesh and the range of the third-order constants, and the potential's difference from DFT. It doesn't cover the harmonic supercell's size, four-phonon scattering, the shift of frequencies with temperature or defects, which may matter more.

At 300 K F2 conducts 0.341, 0.398 and 0.345 W/(m K) along its conventional axes a, b and c. Half of its particle part comes from mean free paths under 0.56 nm, and grains of 30 nm would bring the mean down to 0.356 W/(m K).

In F2 the modes' widths at 300 K average 15% of their frequencies, counting none as over 100%, and modes wider than their frequency hold 4.4% of the heat capacity. The theory takes the widths to be small, so the value is far rougher than its bar. This is the lattice's part alone. If it is a metal, as in the DFT that relaxed it, the electrons carry heat too and scatter the phonons, and both are left out. With the force constants interpolated between the supercell's own wave vectors, F2 has imaginary modes down to 0.45i THz, which are left out of any sum that meets them. At q = (−1, 0, 1) in the conventional cell's reciprocal axes, interpolation gives 0.45i THz, and a supercell that holds that wave vector gives 0.46i THz. So the structure may distort when cold, and values that hang on the lowest modes are unsure. In F2 64% of the rms force at 300 K isn't harmonic, so its values at that temperature and above are rough. For Zn in F2 59% of the rms force isn't harmonic at 100 K, so that element's motion is rough from there. The values are for a perfect crystal, and assume that the phase survives at each temperature.


